# Thermal conductivity of the lattice: Cr2SnCl10, polymorph S2

The DFT runs are in VASP (r²SCAN+rVV10).

The nominal charges in Cr2SnCl10 are Cr +3, Sn +4 and Cl -1.

The phonons here are calculated in the learned interatomic potential that was used for the structure search.

Phonons carry heat in two ways. Each mode travels as a particle until it is scattered, which gives κ = Σ c·v·v·τ/V from its heat capacity c, group velocity v and lifetime τ. Where branches lie closer together than their widths, heat also passes between them like a wave. That second part, the coherence, comes from the terms of the Green–Kubo formula that join two different branches at one wave vector, each weighted by a Lorentzian of their difference in frequency with the sum of their widths. It is negligible in simple crystals, but its share grows with temperature, and it can dominate in large or soft cells. Both need the modes' widths, and so the cubic part of the energy.

## Polymorph S2

The structure (52 atoms in the primitive cell) is at rest in the potential, and its harmonic constants come from a supercell of 1560 atoms.

### How anharmonic it is

Six supercells were drawn at each temperature from the harmonic phonons' own distribution of displacements, with zero-point motion and without modes under 0.3 THz. The measure is the rms of the force that the harmonic constants miss, over the rms of the whole force. The test's supercell is smaller than the phonons', and has harmonic constants of its own. Perturbation theory is taken here to be rough where that passes 0.4.

| T (K) | All atoms | Cl | Cr | Sn |
| --- | --- | --- | --- | --- |
| 100 | 0.254 | 0.287 | 0.149 | 0.269 |
| 300 | 0.473 | 0.538 | 0.206 | 0.481 |
| 600 | 0.770 | 0.831 | 0.270 | 0.697 |

### Third-order force constants

Each atom of the primitive cell was moved by ±0.03 Å along each axis, together with each atom within 6.72 Å of it, in a supercell of 156 atoms. That took 88,416 supercells. From the force F on a third atom, Φ = −[F(+,+) − F(+,−) − F(−,+) + F(−,−)]/(4h²), where h is the step. The constants were kept for the 59,296 ordered sets of three atoms, the first in the primitive cell, that all lie within that range of one another. They should not depend on the order of the three, and averaging over the orders changed them by 0.41%. They should also sum to zero over any one atom, since moving the whole crystal costs nothing. The cut-off breaks that rule slightly, and restoring it changed them by 0.35%.

### Widths

A mode decays into two others, or merges with one, at a rate given by the golden rule, and its width is that rate over 2π. The sum runs over a mesh of 80 wave vectors, of which 30 are distinct, with tetrahedra for the conservation of energy. Natural isotopes add a width that doesn't depend on temperature. Widths here are full widths in THz, and a lifetime is τ = 1/(2π × width). These are the optical modes at Γ. The rule fails for a mode that is wider than its frequency, and overstates the isotopes' width in a flat branch. No separate long-range electric term is added to the phonons, so the splitting of longitudinal from transverse optical modes is missing at Γ and rough near it.

| Mode | THz | Width at 100 K | 300 K | 600 K | From isotopes | Lifetime at 300 K (ps) |
| --- | --- | --- | --- | --- | --- | --- |
| 4 | 0.44 | 0.1101 | 0.3342 | overdamped | 0.0001 | 0.476 |
| 5 | 0.52 | 0.1029 | 0.3130 | overdamped | 0.0001 | 0.508 |
| 6 | 0.61 | 0.0179 | 0.0546 | 0.1094 | 0.0000 | 2.91 |
| 7 | 0.64 | 0.0501 | 0.1530 | 0.3065 | 0.0002 | 1.04 |
| 8 | 0.66 | 0.0247 | 0.0753 | 0.1508 | 0.0002 | 2.11 |
| 9 | 0.67 | 0.0550 | 0.1675 | 0.3355 | 0.0001 | 0.949 |
| 10 | 0.70 | 0.0668 | 0.2036 | 0.4078 | 0.0002 | 0.781 |
| 11 | 0.87 | 0.0482 | 0.1463 | 0.2930 | 0.0003 | 1.09 |
| 12 | 0.89 | 0.0745 | 0.2251 | 0.4505 | 0.0002 | 0.706 |
| 13 | 0.96 | 0.0933 | 0.2816 | 0.5637 | 0.0006 | 0.564 |
| 14 | 1.08 | 0.0279 | 0.0847 | 0.1696 | 0.0008 | 1.86 |
| 15 | 1.09 | 0.0351 | 0.1063 | 0.2128 | 0.0005 | 1.49 |
| 16 | 1.11 | 0.0569 | 0.1710 | 0.3420 | 0.0007 | 0.927 |
| 17 | 1.18 | 0.0507 | 0.1522 | 0.3045 | 0.0005 | 1.04 |
| 18 | 1.19 | 0.0328 | 0.0989 | 0.1980 | 0.0004 | 1.60 |
| 19 | 1.27 | 0.0796 | 0.2389 | 0.4780 | 0.0013 | 0.663 |
| 20 | 1.28 | 0.0714 | 0.2139 | 0.4279 | 0.0017 | 0.738 |
| 21 | 1.28 | 0.1282 | 0.3833 | 0.7665 | 0.0016 | 0.413 |
| 22 | 1.34 | 0.0597 | 0.1788 | 0.3575 | 0.0011 | 0.885 |
| 23 | 1.37 | 0.0800 | 0.2393 | 0.4786 | 0.0008 | 0.663 |
| 24 | 1.43 | 0.0652 | 0.1963 | 0.3928 | 0.0020 | 0.803 |
| 25 | 1.45 | 0.0899 | 0.2701 | 0.5404 | 0.0020 | 0.585 |
| 26 | 1.52 | 0.0899 | 0.2732 | 0.5473 | 0.0005 | 0.581 |
| 27 | 1.62 | 0.0937 | 0.2835 | 0.5674 | 0.0000 | 0.561 |
| 28 | 1.63 | 0.0676 | 0.2057 | 0.4120 | 0.0000 | 0.774 |
| 29 | 1.75 | 0.0711 | 0.2164 | 0.4338 | 0.0003 | 0.735 |
| 30 | 1.81 | 0.0480 | 0.1459 | 0.2926 | 0.0003 | 1.09 |
| 31 | 2.25 | 0.0116 | 0.0396 | 0.0808 | 0.0003 | 3.99 |
| 32 | 2.27 | 0.0279 | 0.0873 | 0.1757 | 0.0001 | 1.82 |
| 33 | 2.38 | 0.0315 | 0.0999 | 0.2015 | 0.0002 | 1.59 |
| 34 | 2.39 | 0.0166 | 0.0547 | 0.1108 | 0.0001 | 2.91 |
| 35 | 2.88 | 0.0100 | 0.0325 | 0.0658 | 0.0004 | 4.84 |
| 36 | 2.92 | 0.0267 | 0.0814 | 0.1631 | 0.0015 | 1.92 |
| 37 | 2.94 | 0.0165 | 0.0527 | 0.1065 | 0.0029 | 2.86 |
| 38 | 2.96 | 0.0609 | 0.1809 | 0.3616 | 0.0065 | 0.849 |
| 39 | 2.97 | 0.0225 | 0.0688 | 0.1379 | 0.0010 | 2.28 |
| 40 | 2.98 | 0.0110 | 0.0369 | 0.0749 | 0.0011 | 4.19 |
| 41 | 3.00 | 0.0145 | 0.0462 | 0.0933 | 0.0020 | 3.30 |
| 42 | 3.06 | 0.0362 | 0.1073 | 0.2144 | 0.0028 | 1.45 |
| 43 | 3.09 | 0.0341 | 0.1039 | 0.2082 | 0.0171 | 1.32 |
| 44 | 3.10 | 0.0232 | 0.0714 | 0.1432 | 0.0152 | 1.84 |
| 45 | 3.14 | 0.0196 | 0.0596 | 0.1194 | 0.0213 | 1.97 |
| 46 | 3.16 | 0.0290 | 0.0873 | 0.1748 | 0.0047 | 1.73 |
| 47 | 3.38 | 0.0105 | 0.0390 | 0.0803 | 0.0053 | 3.59 |
| 48 | 3.39 | 0.0121 | 0.0444 | 0.0913 | 0.0031 | 3.35 |
| 49 | 3.42 | 0.0109 | 0.0397 | 0.0814 | 0.0037 | 3.67 |
| 50 | 3.47 | 0.0190 | 0.0676 | 0.1385 | 0.0066 | 2.14 |
| 51 | 3.47 | 0.0158 | 0.0508 | 0.1027 | 0.0054 | 2.84 |
| 52 | 3.54 | 0.0101 | 0.0374 | 0.0770 | 0.0091 | 3.43 |
| 53 | 3.54 | 0.0178 | 0.0549 | 0.1104 | 0.0090 | 2.49 |
| 54 | 3.56 | 0.0210 | 0.0617 | 0.1233 | 0.0055 | 2.37 |
| 55 | 3.59 | 0.0187 | 0.0552 | 0.1103 | 0.0062 | 2.59 |
| 56 | 3.71 | 0.0119 | 0.0353 | 0.0706 | 0.0162 | 3.09 |
| 57 | 3.71 | 0.0188 | 0.0555 | 0.1109 | 0.0148 | 2.26 |
| 58 | 3.72 | 0.0145 | 0.0430 | 0.0861 | 0.0196 | 2.54 |
| 59 | 3.76 | 0.0071 | 0.0213 | 0.0427 | 0.0107 | 4.97 |
| 60 | 3.78 | 0.0087 | 0.0314 | 0.0644 | 0.0060 | 4.25 |
| 61 | 3.89 | 0.0240 | 0.0695 | 0.1386 | 0.0157 | 1.87 |
| 62 | 3.92 | 0.0144 | 0.0417 | 0.0832 | 0.0104 | 3.05 |
| 63 | 3.94 | 0.0228 | 0.0662 | 0.1320 | 0.0104 | 2.08 |
| 64 | 3.95 | 0.0133 | 0.0392 | 0.0782 | 0.0112 | 3.16 |
| 65 | 4.08 | 0.0132 | 0.0429 | 0.0868 | 0.0024 | 3.51 |
| 66 | 4.13 | 0.0107 | 0.0375 | 0.0765 | 0.0121 | 3.21 |
| 67 | 4.17 | 0.0116 | 0.0411 | 0.0839 | 0.0074 | 3.28 |
| 68 | 4.18 | 0.0099 | 0.0350 | 0.0715 | 0.0058 | 3.90 |
| 69 | 4.25 | 0.0127 | 0.0432 | 0.0878 | 0.0061 | 3.23 |
| 70 | 4.27 | 0.0115 | 0.0387 | 0.0787 | 0.0063 | 3.53 |
| 71 | 4.32 | 0.0120 | 0.0415 | 0.0844 | 0.0058 | 3.37 |
| 72 | 4.32 | 0.0123 | 0.0433 | 0.0885 | 0.0115 | 2.90 |
| 73 | 4.33 | 0.0082 | 0.0276 | 0.0561 | 0.0022 | 5.34 |
| 74 | 4.37 | 0.0109 | 0.0357 | 0.0724 | 0.0049 | 3.92 |
| 75 | 4.44 | 0.0135 | 0.0492 | 0.1007 | 0.0031 | 3.04 |
| 76 | 4.46 | 0.0159 | 0.0523 | 0.1059 | 0.0119 | 2.48 |
| 77 | 4.61 | 0.0122 | 0.0417 | 0.0849 | 0.0026 | 3.60 |
| 78 | 4.90 | 0.0244 | 0.0769 | 0.1551 | 0.0005 | 2.05 |
| 79 | 4.95 | 0.0084 | 0.0306 | 0.0628 | 0.0013 | 4.99 |
| 80 | 4.96 | 0.0072 | 0.0228 | 0.0460 | 0.0005 | 6.84 |
| 81 | 5.15 | 0.0141 | 0.0478 | 0.0972 | 0.0015 | 3.23 |
| 82 | 5.18 | 0.0168 | 0.0533 | 0.1077 | 0.0019 | 2.88 |
| 83 | 5.45 | 0.0153 | 0.0479 | 0.0965 | 0.0083 | 2.83 |
| 84 | 5.46 | 0.0165 | 0.0508 | 0.1021 | 0.0107 | 2.59 |
| 85 | 5.58 | 0.0199 | 0.0651 | 0.1320 | 0.0175 | 1.93 |
| 86 | 5.83 | 0.0117 | 0.0378 | 0.0767 | 0.0011 | 4.09 |
| 87 | 5.87 | 0.0127 | 0.0414 | 0.0840 | 0.0013 | 3.73 |
| 88 | 5.89 | 0.0141 | 0.0433 | 0.0873 | 0.0029 | 3.45 |
| 89 | 5.90 | 0.0156 | 0.0495 | 0.1001 | 0.0016 | 3.11 |
| 90 | 6.18 | 0.0143 | 0.0416 | 0.0831 | 0.0058 | 3.36 |
| 91 | 6.20 | 0.0153 | 0.0448 | 0.0897 | 0.0040 | 3.26 |
| 92 | 6.29 | 0.0167 | 0.0480 | 0.0960 | 0.0001 | 3.31 |
| 93 | 7.43 | 0.0233 | 0.0707 | 0.1422 | 0.0782 | 1.07 |
| 94 | 7.45 | 0.0317 | 0.0933 | 0.1870 | 0.0342 | 1.25 |
| 95 | 7.48 | 0.0177 | 0.0548 | 0.1106 | 0.0846 | 1.14 |
| 96 | 7.51 | 0.0263 | 0.0759 | 0.1519 | 0.2001 | 0.577 |
| 97 | 7.53 | 0.0282 | 0.0836 | 0.1677 | 0.0196 | 1.54 |
| 98 | 7.69 | 0.0319 | 0.0936 | 0.1875 | 0.0489 | 1.12 |
| 99 | 7.78 | 0.0521 | 0.1401 | 0.2776 | 0.0133 | 1.04 |
| 100 | 7.82 | 0.0420 | 0.1175 | 0.2342 | 0.0247 | 1.12 |
| 101 | 7.87 | 0.0361 | 0.0989 | 0.1967 | 0.0619 | 0.990 |
| 102 | 7.90 | 0.0296 | 0.0840 | 0.1677 | 0.0307 | 1.39 |
| 103 | 7.90 | 0.0173 | 0.0530 | 0.1066 | 0.0229 | 2.10 |
| 104 | 7.92 | 0.0241 | 0.0732 | 0.1473 | 0.0547 | 1.24 |
| 105 | 8.01 | 0.0399 | 0.1079 | 0.2141 | 0.0232 | 1.21 |
| 106 | 8.05 | 0.0215 | 0.0603 | 0.1199 | 0.0920 | 1.05 |
| 107 | 8.19 | 0.0302 | 0.0793 | 0.1566 | 0.0145 | 1.70 |
| 108 | 8.21 | 0.0229 | 0.0624 | 0.1237 | 0.0256 | 1.81 |
| 109 | 8.92 | 0.0153 | 0.0409 | 0.0808 | 0.4992 | 0.295 |
| 110 | 8.96 | 0.0181 | 0.0475 | 0.0937 | 0.0000 | 3.35 |
| 111 | 8.96 | 0.0235 | 0.0608 | 0.1198 | 0.0000 | 2.62 |
| 112 | 9.01 | 0.0202 | 0.0547 | 0.1084 | 0.0638 | 1.34 |
| 113 | 9.08 | 0.0182 | 0.0484 | 0.0956 | 0.0300 | 2.03 |
| 114 | 9.14 | 0.0210 | 0.0553 | 0.1092 | 0.0495 | 1.52 |
| 115 | 9.15 | 0.0252 | 0.0676 | 0.1337 | 0.0341 | 1.56 |
| 116 | 9.17 | 0.0200 | 0.0621 | 0.1252 | 0.0457 | 1.48 |
| 117 | 9.23 | 0.0258 | 0.0740 | 0.1475 | 0.1925 | 0.597 |
| 118 | 9.24 | 0.0227 | 0.0657 | 0.1313 | 0.0864 | 1.05 |
| 119 | 9.24 | 0.0366 | 0.0909 | 0.1781 | 0.1641 | 0.624 |
| 120 | 9.25 | 0.0186 | 0.0556 | 0.1114 | 0.1241 | 0.886 |
| 121 | 9.77 | 0.0273 | 0.0752 | 0.1493 | 0.0100 | 1.87 |
| 122 | 9.78 | 0.0241 | 0.0640 | 0.1265 | 0.0367 | 1.58 |
| 123 | 9.84 | 0.0276 | 0.0704 | 0.1382 | 0.0089 | 2.01 |
| 124 | 9.88 | 0.0307 | 0.0865 | 0.1720 | 0.0110 | 1.63 |
| 125 | 9.91 | 0.0281 | 0.0772 | 0.1532 | 0.0222 | 1.60 |
| 126 | 10.26 | 0.0248 | 0.0645 | 0.1270 | 0.0044 | 2.31 |
| 127 | 10.28 | 0.0292 | 0.0749 | 0.1471 | 0.0038 | 2.02 |
| 128 | 10.44 | 0.0193 | 0.0520 | 0.1027 | 0.0280 | 1.99 |
| 129 | 10.59 | 0.0316 | 0.0804 | 0.1576 | 0.0000 | 1.98 |
| 130 | 10.61 | 0.0283 | 0.0721 | 0.1415 | 0.0005 | 2.19 |
| 131 | 10.97 | 0.0251 | 0.0635 | 0.1245 | 0.0128 | 2.09 |
| 132 | 11.09 | 0.0381 | 0.0903 | 0.1754 | 0.0021 | 1.72 |
| 133 | 11.12 | 0.0181 | 0.0496 | 0.0984 | 0.2076 | 0.619 |
| 134 | 11.13 | 0.0085 | 0.0292 | 0.0596 | the rule fails | none |
| 135 | 11.13 | 0.0166 | 0.0462 | 0.0918 | 0.1936 | 0.664 |
| 136 | 11.13 | 0.0137 | 0.0399 | 0.0798 | 0.2359 | 0.577 |
| 137 | 11.17 | 0.0093 | 0.0311 | 0.0632 | 0.1676 | 0.801 |
| 138 | 11.27 | 0.0357 | 0.0849 | 0.1649 | 0.0468 | 1.21 |
| 139 | 11.28 | 0.0310 | 0.0715 | 0.1385 | 0.0365 | 1.47 |
| 140 | 11.31 | 0.0302 | 0.0706 | 0.1369 | 0.0073 | 2.04 |
| 141 | 11.37 | 0.0449 | 0.1048 | 0.2031 | 0.0383 | 1.11 |
| 142 | 11.38 | 0.0295 | 0.0695 | 0.1348 | 0.0362 | 1.51 |
| 143 | 11.40 | 0.0394 | 0.0927 | 0.1797 | 0.0329 | 1.27 |
| 144 | 11.93 | 0.0187 | 0.0481 | 0.0944 | 0.0030 | 3.11 |
| 145 | 11.95 | 0.0095 | 0.0266 | 0.0527 | 0.0215 | 3.31 |
| 146 | 11.98 | 0.0147 | 0.0412 | 0.0818 | 0.1278 | 0.941 |
| 147 | 12.07 | 0.0054 | 0.0144 | 0.0283 | 0.4012 | 0.383 |
| 148 | 12.10 | 0.0063 | 0.0166 | 0.0327 | 0.0521 | 2.32 |
| 149 | 12.12 | 0.0059 | 0.0159 | 0.0315 | 0.0224 | 4.15 |
| 150 | 12.16 | 0.0076 | 0.0197 | 0.0386 | 0.1620 | 0.876 |
| 151 | 12.21 | 0.0111 | 0.0291 | 0.0572 | 0.0170 | 3.45 |
| 152 | 12.34 | 0.0088 | 0.0224 | 0.0439 | 0.1831 | 0.775 |
| 153 | 12.37 | 0.0083 | 0.0214 | 0.0420 | 0.3445 | 0.435 |
| 154 | 12.37 | 0.0070 | 0.0180 | 0.0352 | 0.4350 | 0.351 |
| 155 | 12.50 | 0.0086 | 0.0227 | 0.0446 | 0.0277 | 3.16 |
| 156 | 12.59 | 0.0123 | 0.0308 | 0.0602 | 0.0443 | 2.12 |

Over the whole mesh at 300 K, with the branches numbered by frequency and the means weighted by heat capacity:

| Branch | Mean THz | Heat capacity (kJ/(m³ K)) | Mean speed (km/s) | Mean width (THz) | Particle conductivity (mW/(m K)) |
| --- | --- | --- | --- | --- | --- |
| 1 | 0.40 | 9.5 | 0.414 | 0.1149 | 5.5 |
| 2 | 0.45 | 9.5 | 0.359 | 0.1024 | 2.4 |
| 3 | 0.52 | 9.5 | 0.275 | 0.1861 | 0.4 |
| 4 | 0.56 | 9.7 | 0.180 | 0.2030 | 0.1 |
| 5 | 0.63 | 9.7 | 0.475 | 0.1266 | 3.6 |
| 6 | 0.67 | 9.7 | 0.338 | 0.1373 | 0.8 |
| 7 | 0.72 | 9.7 | 0.493 | 0.1241 | 3.6 |
| 8 | 0.78 | 9.7 | 0.427 | 0.1555 | 1.0 |
| 9 | 0.83 | 9.7 | 0.441 | 0.1633 | 1.8 |
| 10 | 0.88 | 9.7 | 0.304 | 0.1784 | 0.5 |
| 11 | 0.93 | 9.6 | 0.480 | 0.2094 | 1.5 |
| 12 | 0.97 | 9.6 | 0.451 | 0.2222 | 1.6 |
| 13 | 1.02 | 9.6 | 0.467 | 0.2016 | 2.3 |
| 14 | 1.06 | 9.6 | 0.433 | 0.1640 | 2.1 |
| 15 | 1.10 | 9.6 | 0.369 | 0.1762 | 1.8 |
| 16 | 1.11 | 9.6 | 0.326 | 0.1781 | 1.0 |
| 17 | 1.18 | 9.6 | 0.441 | 0.1477 | 1.0 |
| 18 | 1.22 | 9.6 | 0.315 | 0.1664 | 0.9 |
| 19 | 1.27 | 9.6 | 0.344 | 0.1607 | 0.8 |
| 20 | 1.29 | 9.6 | 0.237 | 0.1807 | 0.6 |
| 21 | 1.33 | 9.6 | 0.271 | 0.1969 | 0.4 |
| 22 | 1.36 | 9.6 | 0.359 | 0.1981 | 1.7 |
| 23 | 1.39 | 9.6 | 0.420 | 0.2201 | 1.4 |
| 24 | 1.43 | 9.6 | 0.322 | 0.2451 | 0.6 |
| 25 | 1.46 | 9.6 | 0.460 | 0.2501 | 3.1 |
| 26 | 1.49 | 9.6 | 0.337 | 0.2602 | 0.6 |
| 27 | 1.55 | 9.6 | 0.582 | 0.2208 | 3.2 |
| 28 | 1.58 | 9.6 | 0.327 | 0.2155 | 1.2 |
| 29 | 1.75 | 9.6 | 0.894 | 0.1364 | 6.8 |
| 30 | 1.81 | 9.6 | 1.367 | 0.1129 | 19.6 |
| 31 | 2.00 | 9.6 | 1.750 | 0.0942 | 50.1 |
| 32 | 2.14 | 9.6 | 1.748 | 0.0670 | 48.1 |
| 33 | 2.31 | 9.6 | 0.827 | 0.0832 | 16.4 |
| 34 | 2.54 | 9.5 | 1.703 | 0.0617 | 39.3 |
| 35 | 2.75 | 9.5 | 1.624 | 0.0535 | 39.4 |
| 36 | 2.87 | 9.5 | 1.759 | 0.0559 | 51.8 |
| 37 | 2.93 | 9.5 | 0.190 | 0.1222 | 0.9 |
| 38 | 2.95 | 9.5 | 0.088 | 0.1151 | 0.0 |
| 39 | 3.00 | 9.5 | 0.118 | 0.1329 | 0.1 |
| 40 | 3.03 | 9.5 | 0.096 | 0.1067 | 0.2 |
| 41 | 3.07 | 9.5 | 0.395 | 0.0938 | 3.6 |
| 42 | 3.09 | 9.5 | 0.340 | 0.0905 | 2.8 |
| 43 | 3.12 | 9.5 | 0.149 | 0.0952 | 0.3 |
| 44 | 3.13 | 9.5 | 0.312 | 0.0837 | 6.4 |
| 45 | 3.20 | 9.5 | 0.840 | 0.0624 | 13.3 |
| 46 | 3.27 | 9.4 | 1.243 | 0.0523 | 33.1 |
| 47 | 3.37 | 9.4 | 0.775 | 0.0476 | 10.1 |
| 48 | 3.41 | 9.4 | 0.369 | 0.0521 | 2.6 |
| 49 | 3.48 | 9.4 | 0.202 | 0.0587 | 0.6 |
| 50 | 3.49 | 9.4 | 0.221 | 0.0628 | 0.6 |
| 51 | 3.53 | 9.4 | 0.261 | 0.0672 | 1.1 |
| 52 | 3.54 | 9.4 | 0.330 | 0.0664 | 2.0 |
| 53 | 3.58 | 9.4 | 0.367 | 0.0624 | 3.0 |
| 54 | 3.59 | 9.4 | 0.808 | 0.0577 | 18.8 |
| 55 | 3.63 | 9.4 | 0.380 | 0.0594 | 3.4 |
| 56 | 3.66 | 9.4 | 0.266 | 0.0607 | 1.2 |
| 57 | 3.71 | 9.4 | 0.328 | 0.0527 | 2.7 |
| 58 | 3.73 | 9.4 | 0.179 | 0.0586 | 1.1 |
| 59 | 3.77 | 9.4 | 0.211 | 0.0540 | 0.5 |
| 60 | 3.78 | 9.4 | 0.203 | 0.0479 | 0.6 |
| 61 | 3.82 | 9.4 | 0.248 | 0.0468 | 1.0 |
| 62 | 3.86 | 9.4 | 0.821 | 0.0484 | 24.3 |
| 63 | 3.89 | 9.4 | 0.147 | 0.0709 | 0.3 |
| 64 | 3.91 | 9.4 | 0.221 | 0.0629 | 0.9 |
| 65 | 3.94 | 9.4 | 0.215 | 0.0684 | 1.4 |
| 66 | 3.97 | 9.3 | 0.586 | 0.0553 | 8.4 |
| 67 | 4.07 | 9.3 | 0.862 | 0.0427 | 13.8 |
| 68 | 4.12 | 9.3 | 0.392 | 0.0451 | 5.9 |
| 69 | 4.19 | 9.3 | 0.333 | 0.0518 | 4.0 |
| 70 | 4.21 | 9.3 | 0.361 | 0.0491 | 3.9 |
| 71 | 4.25 | 9.3 | 0.598 | 0.0463 | 5.9 |
| 72 | 4.28 | 9.3 | 0.343 | 0.0525 | 1.7 |
| 73 | 4.35 | 9.3 | 0.464 | 0.0599 | 3.1 |
| 74 | 4.38 | 9.3 | 0.417 | 0.0610 | 1.8 |
| 75 | 4.48 | 9.3 | 0.847 | 0.0572 | 9.9 |
| 76 | 4.54 | 9.3 | 1.500 | 0.0515 | 36.8 |
| 77 | 4.64 | 9.2 | 1.026 | 0.0529 | 22.3 |
| 78 | 4.78 | 9.2 | 1.240 | 0.0613 | 28.3 |
| 79 | 5.08 | 9.2 | 1.918 | 0.0397 | 61.5 |
| 80 | 5.20 | 9.1 | 1.081 | 0.0419 | 20.4 |
| 81 | 5.31 | 9.1 | 0.835 | 0.0496 | 10.8 |
| 82 | 5.38 | 9.1 | 0.459 | 0.0678 | 2.8 |
| 83 | 5.43 | 9.1 | 0.733 | 0.0564 | 7.1 |
| 84 | 5.48 | 9.1 | 0.458 | 0.0534 | 3.4 |
| 85 | 5.62 | 9.0 | 0.507 | 0.0579 | 5.1 |
| 86 | 5.67 | 9.0 | 0.546 | 0.0560 | 4.2 |
| 87 | 5.75 | 9.0 | 0.930 | 0.0526 | 11.0 |
| 88 | 5.92 | 9.0 | 0.764 | 0.0434 | 10.2 |
| 89 | 6.03 | 9.0 | 0.796 | 0.0418 | 9.7 |
| 90 | 6.09 | 8.9 | 0.681 | 0.0426 | 6.9 |
| 91 | 6.17 | 8.9 | 0.366 | 0.0499 | 1.8 |
| 92 | 6.22 | 8.9 | 0.407 | 0.0520 | 2.0 |
| 93 | 7.45 | 8.6 | 0.132 | 0.1520 | 0.1 |
| 94 | 7.47 | 8.6 | 0.125 | 0.1631 | 0.0 |
| 95 | 7.50 | 8.6 | 0.091 | 0.1832 | 0.0 |
| 96 | 7.51 | 8.6 | 0.072 | 0.1795 | 0.0 |
| 97 | 7.58 | 8.6 | 0.282 | 0.1115 | 0.5 |
| 98 | 7.67 | 8.5 | 0.236 | 0.1240 | 0.3 |
| 99 | 7.74 | 8.5 | 0.344 | 0.1388 | 0.4 |
| 100 | 7.78 | 8.5 | 0.309 | 0.1301 | 0.4 |
| 101 | 7.86 | 8.5 | 0.138 | 0.1219 | 0.1 |
| 102 | 7.88 | 8.5 | 0.169 | 0.1228 | 0.1 |
| 103 | 7.92 | 8.5 | 0.179 | 0.1407 | 0.1 |
| 104 | 7.94 | 8.5 | 0.192 | 0.1298 | 0.2 |
| 105 | 8.01 | 8.4 | 0.232 | 0.1001 | 0.3 |
| 106 | 8.05 | 8.4 | 0.183 | 0.1050 | 0.3 |
| 107 | 8.13 | 8.4 | 0.405 | 0.1027 | 0.8 |
| 108 | 8.18 | 8.4 | 0.361 | 0.1031 | 0.6 |
| 109 | 8.92 | 8.2 | 0.042 | 0.3431 | 0.0 |
| 110 | 8.93 | 8.2 | 0.036 | 0.3701 | 0.0 |
| 111 | 8.97 | 8.2 | 0.057 | 0.1883 | 0.0 |
| 112 | 9.00 | 8.2 | 0.081 | 0.2530 | 0.0 |
| 113 | 9.10 | 8.1 | 0.185 | 0.1063 | 0.2 |
| 114 | 9.14 | 8.1 | 0.179 | 0.1137 | 0.2 |
| 115 | 9.18 | 8.1 | 0.102 | 0.1393 | 0.1 |
| 116 | 9.20 | 8.1 | 0.120 | 0.1331 | 0.1 |
| 117 | 9.23 | 8.1 | 0.060 | 0.2466 | 0.0 |
| 118 | 9.24 | 8.1 | 0.032 | 0.3122 | 0.0 |
| 119 | 9.25 | 8.1 | 0.054 | 0.1889 | 0.0 |
| 120 | 9.26 | 8.1 | 0.039 | 0.1916 | 0.0 |
| 121 | 9.78 | 7.9 | 0.064 | 0.1140 | 0.0 |
| 122 | 9.81 | 7.9 | 0.137 | 0.1015 | 0.1 |
| 123 | 9.88 | 7.9 | 0.175 | 0.0999 | 0.2 |
| 124 | 9.91 | 7.9 | 0.229 | 0.0997 | 0.4 |
| 125 | 10.23 | 7.8 | 0.876 | 0.0758 | 7.7 |
| 126 | 10.32 | 7.7 | 0.792 | 0.0714 | 7.1 |
| 127 | 10.40 | 7.7 | 0.415 | 0.0898 | 1.2 |
| 128 | 10.45 | 7.7 | 0.194 | 0.0814 | 0.2 |
| 129 | 10.74 | 7.6 | 0.579 | 0.0739 | 2.1 |
| 130 | 10.81 | 7.6 | 0.809 | 0.0766 | 4.7 |
| 131 | 10.98 | 7.5 | 0.626 | 0.0944 | 2.7 |
| 132 | 11.04 | 7.5 | 0.681 | 0.0920 | 2.5 |
| 133 | 11.10 | 7.5 | 0.170 | 0.5229 | 0.3 |
| 134 | 11.12 | 7.5 | 0.034 | the rule fails | 0.0 |
| 135 | 11.14 | 7.5 | 0.083 | 0.3938 | 0.0 |
| 136 | 11.15 | 7.5 | 0.082 | 0.3750 | 0.1 |
| 137 | 11.17 | 7.5 | 0.207 | 0.3028 | 0.4 |
| 138 | 11.22 | 7.4 | 0.383 | 0.1114 | 1.1 |
| 139 | 11.27 | 7.4 | 0.284 | 0.1077 | 0.4 |
| 140 | 11.29 | 7.4 | 0.271 | 0.1020 | 0.4 |
| 141 | 11.36 | 7.4 | 0.326 | 0.1045 | 0.6 |
| 142 | 11.39 | 7.4 | 0.183 | 0.1149 | 0.2 |
| 143 | 11.48 | 7.4 | 0.913 | 0.0778 | 5.6 |
| 144 | 11.78 | 7.3 | 0.955 | 0.0605 | 6.7 |
| 145 | 12.00 | 7.2 | 0.162 | 0.2256 | 0.1 |
| 146 | 12.02 | 7.2 | 0.131 | 0.2478 | 0.1 |
| 147 | 12.07 | 7.2 | 0.124 | 0.2888 | 0.1 |
| 148 | 12.08 | 7.1 | 0.116 | 0.2555 | 0.0 |
| 149 | 12.16 | 7.1 | 0.156 | 0.1916 | 0.3 |
| 150 | 12.18 | 7.1 | 0.095 | 0.2377 | 0.0 |
| 151 | 12.31 | 7.1 | 0.303 | 0.1219 | 1.3 |
| 152 | 12.37 | 7.0 | 0.165 | 0.2634 | 0.0 |
| 153 | 12.40 | 7.0 | 0.146 | 0.2805 | 0.0 |
| 154 | 12.42 | 7.0 | 0.199 | 0.2430 | 0.1 |
| 155 | 12.47 | 7.0 | 0.193 | 0.1638 | 0.1 |
| 156 | 12.53 | 7.0 | 0.342 | 0.1145 | 0.5 |

The heat capacity comes to 1.37 MJ/(m³ K), and the last column to 0.809 W/(m K). The mean mode moves at 0.45 km/s and has a width of 0.13 THz, against a mean spacing between branches of 12.67/156 = 0.081 THz. Weighted by the particle conductivity, the median speed is 2.18 km/s, the median lifetime 3.8 ps and the median mean free path 7.8 nm.

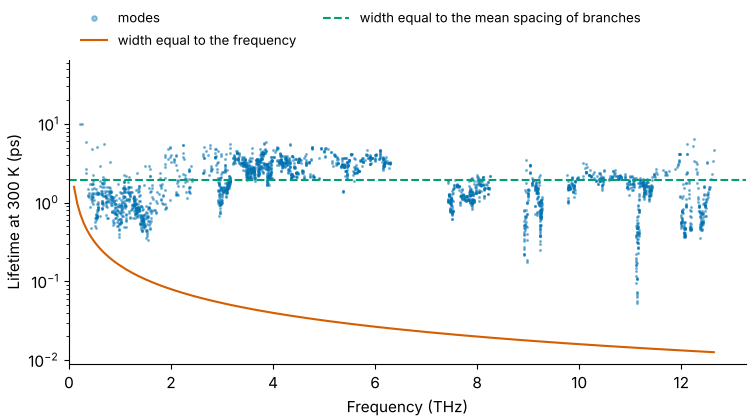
The lifetimes at 300 K of 2,500 modes of S2, picked at random from the mesh's distinct wave vectors. Modes below the dashed line overlap their neighbours, as do some above it where branches crowd. Below the solid line a mode would hardly oscillate, and none of those drawn lies there. The short lifetimes in flat branches from 11.1 THz up are probably artefacts of the rule for isotopes, which fails there.

### The conductivity

Conductivities are in W/(m K). x, y and z are the Cartesian axes in which the conventional cell's unit vectors are a = (1.000, 0.000, 0.000), b = (0.000, 1.000, 0.000), c = (−0.238, 0.000, 0.971).

| T (K) | xx | yy | zz | yz | xz | xy | Mean as particles | Mean between branches | Mean in total | Width ÷ frequency, capped at 100%, mean by heat capacity |
| --- | --- | --- | --- | --- | --- | --- | --- | --- | --- | --- |
| 50 | 0.385 | 3.840 | 3.287 | 0.000 | −0.724 | 0.000 | 2.174 | 0.330 | 2.504 | 1.8% |
| 100 | 0.310 | 3.441 | 3.048 | 0.000 | −0.700 | 0.000 | 1.876 | 0.390 | 2.266 | 2.3% |
| 150 | 0.259 | 2.741 | 2.469 | 0.000 | −0.568 | 0.000 | 1.438 | 0.384 | 1.823 | 2.8% |
| 200 | 0.227 | 2.267 | 2.062 | 0.000 | −0.473 | 0.000 | 1.147 | 0.371 | 1.519 | 3.4% |
| 300 | 0.192 | 1.709 | 1.571 | 0.000 | −0.356 | 0.000 | 0.809 | 0.348 | 1.157 | 4.7% |
| 400 | 0.175 | 1.399 | 1.292 | 0.000 | −0.290 | 0.000 | 0.623 | 0.333 | 0.955 | 6.1% |
| 500 | 0.165 | 1.205 | 1.114 | 0.000 | −0.247 | 0.000 | 0.506 | 0.322 | 0.828 | 7.5% |
| 600 | 0.160 | 1.072 | 0.991 | 0.000 | −0.216 | 0.000 | 0.425 | 0.316 | 0.741 | 8.9% |
| 750 | 0.158 | 0.937 | 0.867 | 0.000 | −0.185 | 0.000 | 0.343 | 0.311 | 0.654 | 10.9% |
| 900 | 0.158 | 0.848 | 0.784 | 0.000 | −0.164 | 0.000 | 0.288 | 0.309 | 0.597 | 12.9% |

At 300 K the principal values are 0.106, 1.66 and 1.71, and the terms between branches give 30% of the mean. From 300 to 600 K the mean goes as T to the power −0.64, where particles with a classical heat capacity would give −1. The value at 50 K hangs on few modes, and is the least sure.

With the heat capacity C, the mean conductivity gives the diffusivity κ/C, which sets how fast a change of temperature spreads, and the effusivity √(κC), which sets how much heat a surface takes up.

| T (K) | κ (W/(m K)) | C (MJ/(m³ K)) | Diffusivity (mm²/s) | Effusivity (W √s/(m² K)) |
| --- | --- | --- | --- | --- |
| 100 | 2.27 | 0.852 | 2.66 | 1390 |
| 300 | 1.16 | 1.37 | 0.847 | 1260 |
| 600 | 0.741 | 1.47 | 0.504 | 1040 |

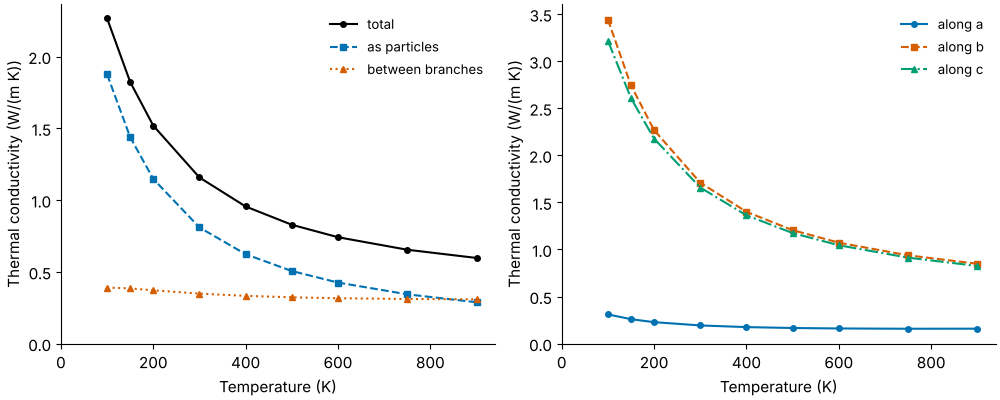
The lattice's thermal conductivity of S2, from the first run (on a mesh, with Lorentzian lines), as the mean over directions with its two parts (left), and in total along the conventional cell's axes (right).

### Which phonons carry it

| Frequency (THz) | Particle conductivity at 300 K (mW/(m K)) |
| --- | --- |
| 0.00 to 0.63 | 11.6 |
| 0.63 to 1.27 | 20.7 |
| 1.27 to 1.90 | 34.3 |
| 1.90 to 2.54 | 110.0 |
| 2.54 to 3.17 | 155.2 |
| 3.17 to 3.80 | 94.5 |
| 3.80 to 4.44 | 76.5 |
| 4.44 to 5.07 | 141.7 |
| 5.07 to 5.71 | 66.8 |
| 5.71 to 6.34 | 45.8 |
| 6.34 to 6.97 | 0.0 |
| 6.97 to 7.61 | 0.5 |
| 7.61 to 8.24 | 3.9 |
| 8.24 to 8.88 | 0.0 |
| 8.88 to 9.51 | 0.6 |
| 9.51 to 10.14 | 5.9 |
| 10.14 to 10.78 | 14.8 |
| 10.78 to 11.41 | 11.8 |
| 11.41 to 12.05 | 12.3 |
| 12.05 to 12.68 | 2.5 |

| Mean free path up to (nm) | Share of the particle conductivity |
| --- | --- |
| 0.24 | 0.3% |
| 0.48 | 1.2% |
| 0.96 | 3.2% |
| 1.9 | 9.1% |
| 3.9 | 20.1% |
| 7.7 | 49.6% |
| 15 | 92.0% |

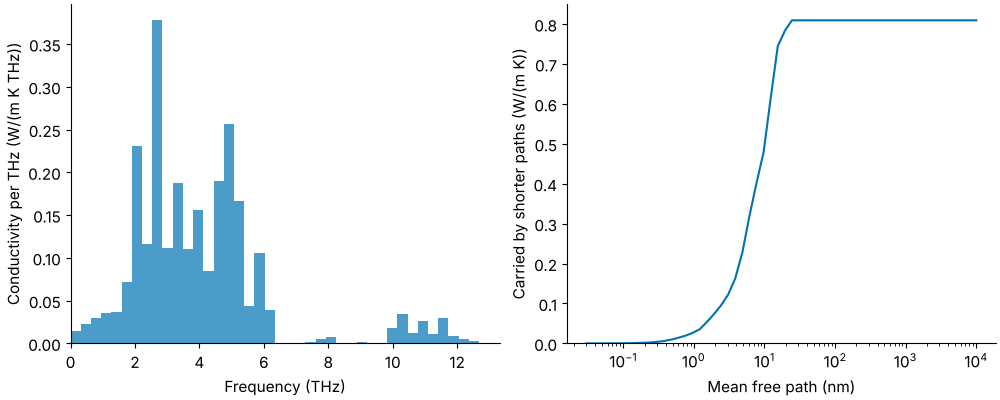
Which phonons of S2 carry the particle part of the conductivity at 300 K, by frequency (left) and accumulated over mean free path (right). Half of it comes from under 3.6 THz, and half from paths shorter than 7.8 nm.

Walls a distance L apart add a rate of about v/L to each mode. This is the mean conductivity with them, taking the terms between branches as unchanged, beside that of an isotopically pure crystal.

| T (K) | Large crystal | L = 10 nm | L = 30 nm | L = 100 nm | L = 1,000 nm | No isotopes |
| --- | --- | --- | --- | --- | --- | --- |
| 100 | 2.27 | 0.997 | 1.43 | 1.87 | 2.21 | 2.54 |
| 300 | 1.16 | 0.820 | 0.990 | 1.10 | 1.15 | 1.21 |
| 600 | 0.741 | 0.625 | 0.691 | 0.724 | 0.739 | 0.758 |

### Convergence

At 300 K, as means over directions in W/(m K):

| Run | Wave vectors | Range of the constants (Å) | As particles | Between branches | Total |
| --- | --- | --- | --- | --- | --- |
| Main | 80 | 6.72 | 0.809 | 0.348 | 1.157 |
| Coarser mesh | 36 | 6.72 | 0.639 | 0.391 | 1.030 |
| Coarser mesh and shorter range | 36 | 5.51 | 0.622 | 0.390 | 1.012 |

The bar below also uses the test against r²SCAN+rVV10 that was made for the thermal expansion, in which the potential's harmonic forces were 0.98 times DFT's, and its anharmonic ones 1.00 times.

The runs' differences give an error bar on the mean at 300 K. Where the finer mesh gives more, what a mesh misses is taken to go as its spacing. The particle part goes as the harmonic constants to the power 3.5, over the square of the cubic ones, and the coherence roughly as the root of the harmonic ones. Scaling each set to match DFT's forces gives the last two rows.

| Source | Arithmetic | Change (W/(m K)) |
| --- | --- | --- |
| Mesh, carried on to an endless one | (1.157 − 1.030)/(∛(80/36) − 1) | 0.416 |
| Range of the constants | 1.012 − 1.030 | −0.018 |
| The potential against DFT, in the particle part | 0.809 × (1.00²/0.98^3.5 − 1) | 0.059 |
| The potential against DFT, in the coherence | 0.348 × (1/√0.98 − 1) | 0.004 |

The root of the sum of their squares is 0.421 W/(m K).

A finite mesh misses the longest sound waves, and relaxation times treat collisions that keep the crystal momentum as if they resisted the flow. Both tend to make the value too low, and leaving out four-phonon scattering and defects makes it too high.

## The polymorph's values

At 300 K the mean is 1.2 ± 0.4 W/(m K). That bar is the mean's alone, and covers the mesh and the range of the third-order constants, and the potential's difference from DFT. It doesn't cover the harmonic supercell's size, four-phonon scattering, the shift of frequencies with temperature or defects, which may matter more.

At 300 K S2 conducts 0.193, 1.71 and 1.66 W/(m K) along its conventional axes a, b and c. Half of its particle part comes from mean free paths under 7.8 nm, and grains of 30 nm would bring the mean down to 0.990 W/(m K).

A screw axis or glide plane pairs bands on the zone's faces. Where the mesh has points there, their heat can be counted as coherence, so that share may be too high and the particle part too low. The total is hardly affected, but the figures for grains and free paths rest on the particle part. The formula for the coherence counts beating within one layer, chain or molecular unit as flow, even where no force joins that unit to the next. So it can overstate the conductivity across weak bonds, and with it the mean, which the bar doesn't cover. In S2 a coarser mesh changes the value at 300 K by −11%, so it isn't converged to better than that. The potential has no spins, so magnetic order, its heat capacity and its coupling to the lattice are left out. In S2 47% of the rms force at 300 K isn't harmonic, so its values at that temperature and above are rough. No separate long-range electric term is added to the phonons, so the splitting of longitudinal from transverse optical modes is missing at Γ and rough near it. The values are for a perfect crystal, and assume that the phase survives at each temperature.


